# Polymorphs under pressure: BeCr2Pt2F12, polymorph S10

DFT here is VASP in r²SCAN+rVV10.

The nominal charges in BeCr2Pt2F12 are Be +2, Cr +3, Pt +2 and F -1.

## The polymorphs of BeCr2Pt2F12 under pressure

Pressure favours the denser polymorph, since its free energy rises at a rate equal to its volume. All are counted from S10, which has the lowest free energy at 300 K among those calculated in DFT, though it need not have the lowest static energy. To first order, one that lies ΔF above it and differs in volume by ΔV overtakes it at P = −ΔF/ΔV, where one GPa times one Å³ is 6.2415 meV. The static energy ΔE gives a second estimate, without vibrations or the orderings' entropy.

No new runs are needed for this. A static energy is that of the polymorph's lowest state, as it was relaxed for the ranking in r²SCAN+rVV10 without a U and with spins started parallel, with no spin–orbit coupling, and a volume is the mean over its states by their shares at 300 K. The free energies are those of the polymorphs' ranking, which adds the learned potential's harmonic vibrations and the orderings' entropy to DFT's energies. A relaxation settles a volume only roughly, so a ΔV within a chosen 0.5%, here 0.059 Å³/atom, is taken to leave the crossing unresolved.

| polymorph | volume (Å³/atom) | ΔV (Å³/atom) | ΔF at 300 K (meV/atom) | static ΔE (meV/atom) | crossing at 300 K (GPa) | static crossing (GPa) |
| --- | --- | --- | --- | --- | --- | --- |
| S10 | 11.852 | 0.000 | 0.00 | 0.00 | — | — |
| S1 | 12.241 | +0.389 | +19.99 | +23.03 | none | none |
| S2 | 12.189 | +0.337 | +20.52 | +23.12 | none | none |
| S3 | 12.205 | +0.353 | +20.57 | +23.29 | none | none |
| S4 | 12.233 | +0.381 | +20.65 | +23.30 | none | none |
| S5 | 12.212 | +0.360 | +21.01 | +23.54 | none | none |
| S6 | 12.172 | +0.320 | +21.78 | +24.20 | none | none |
| F1 | 12.155 | +0.303 | +22.77 | +26.93 | none | none |
| S24 | 13.125 | +1.273 | +23.70 | +28.10 | none | none |
| S25 | 13.143 | +1.291 | +23.94 | +28.54 | none | none |
| S38 | 13.118 | +1.266 | +26.24 | +29.00 | none | none |
| S196 | 14.392 | +2.540 | +39.33 | +44.60 | none | none |
| S299 | 13.470 | +1.618 | +50.76 | +55.82 | none | none |

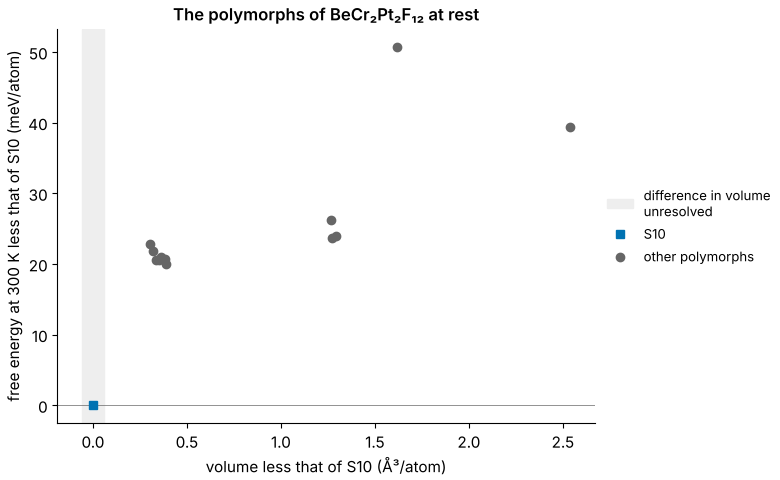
Each polymorph's free energy at 300 K against its static volume, both counted from those of S10. Pressure favours the points to the left.

First order neglects that two polymorphs may compress differently, so it holds only at a pressure that is small beside the bulk modulus. That of S10 is 61.5 GPa, and the order is followed to a fifth of it, 12.3 GPa. No polymorph that is more than 0.5% denser overtakes S10 at 300 K up to 12.3 GPa.

### How far to trust it

The thermal terms are the learned potential's and harmonic, which is poor for a polymorph with soft modes, and nothing here measures their error. The volumes are static ones at rest, so thermal expansion is left out. Only polymorphs that were calculated in DFT are compared, so a denser one that is high at rest would be missed, and so would decomposition into other compounds. The first-order comparison has no U, whose effect on that order wasn't calculated.
